# Polymorphs under pressure: Mg5Zn4O2F14, polymorph F1

DFT here is VASP in r²SCAN+rVV10.

The nominal charges in Mg5Zn4O2F14 are Mg +2, Zn +2, O -2 and F -1.

## The polymorphs of Mg5Zn4O2F14 under pressure

Pressure favours the denser polymorph, since its free energy rises at a rate equal to its volume. All are counted from F1, which has the lowest free energy at 300 K among those calculated in DFT, though it need not have the lowest static energy. To first order, one that lies ΔF above it and differs in volume by ΔV overtakes it at P = −ΔF/ΔV, where one GPa times one Å³ is 6.2415 meV. The static energy ΔE gives a second estimate, without vibrations or the orderings' entropy.

No new runs are needed for this. A static energy is that of the polymorph's lowest state, as it was relaxed for the ranking in r²SCAN+rVV10, with no spin–orbit coupling, and a volume is the mean over its states by their shares at 300 K. The free energies are those of the polymorphs' ranking, which adds the learned potential's harmonic vibrations and the orderings' entropy to DFT's energies. A relaxation settles a volume only roughly, so a ΔV within a chosen 0.5%, here 0.056 Å³/atom, is taken to leave the crossing unresolved.

| polymorph | volume (Å³/atom) | ΔV (Å³/atom) | ΔF at 300 K (meV/atom) | static ΔE (meV/atom) | crossing at 300 K (GPa) | static crossing (GPa) |
| --- | --- | --- | --- | --- | --- | --- |
| F1 | 11.143 | 0.000 | 0.00 | 0.00 | — | — |
| F3 | 11.027 | -0.116 | +2.89 | +3.46 | 3.99 | 4.78 |
| F2 | 11.163 | +0.020 | +2.95 | +2.94 | unresolved | unresolved |
| S87 | 11.158 | +0.015 | +6.66 | +7.60 | unresolved | unresolved |
| S100 | 11.063 | -0.080 | +7.31 | +7.78 | 14.64 | 15.58 |
| S275 | 11.206 | +0.063 | +10.16 | +12.53 | none | none |
| S674 | 11.610 | +0.467 | +35.29 | +35.35 | none | none |

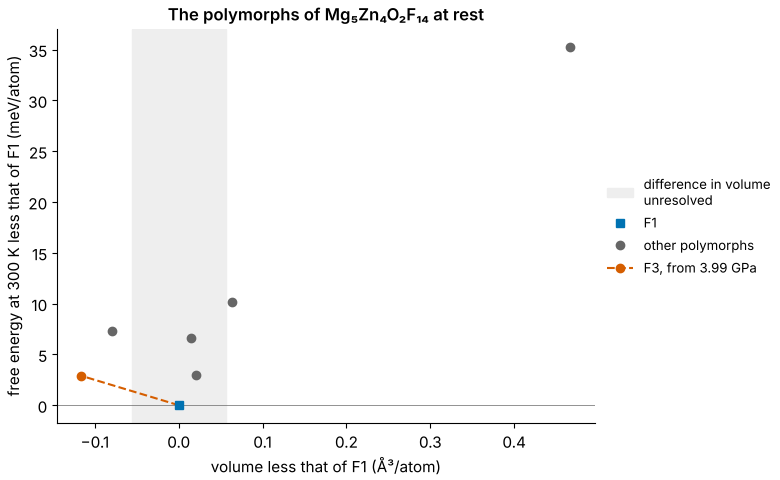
Each polymorph's free energy at 300 K against its static volume, both counted from those of F1. Pressure favours the points to the left. A dashed line leads to each polymorph that takes over, and its steepness is proportional to the pressure at which it does.

First order neglects that two polymorphs may compress differently, so it holds only at a pressure that is small beside the bulk modulus. That of F1 is 102.8 GPa, and the order is followed to a fifth of it, 20.6 GPa. At 300 K, F3 takes over from F1 at 2.89/(0.116 × 6.2415) = 3.99 GPa. Moving their difference in volume by 0.056 either way makes that 2.69 to 7.72 GPa, and each meV per atom of error in their free energies moves it by 1.38 GPa.

### How far to trust it

The thermal terms are the learned potential's and harmonic, which is poor for a polymorph with soft modes, and nothing here measures their error. The volumes are static ones at rest, so thermal expansion is left out. Only polymorphs that were calculated in DFT are compared, so a denser one that is high at rest would be missed, and so would decomposition into other compounds.
